# Absorption with the atoms in motion: KTl2Zn12Ag6Au3F36, polymorph F1-3

The nominal charges in KTl2Zn12Ag6Au3F36 are K +1, Tl +1, Zn +2, Ag +1, Au +1 and F -1.

## Absorption with the atoms in motion, of KTl2Zn12Ag6Au3F36 in polymorph F1-3

Structure: F1-3 (P1), 60 atoms

Displacing a supercell's atoms lets light drive transitions that the static crystal forbids, by momentum or by symmetry, and it shifts and smears the allowed ones. So the independent-particle spectrum of the main supercell of 120 atoms, from the calculation of the gap against temperature, is compared at rest and as displaced for 300 K. Each is VASP's, in r²SCAN+rVV10 at the held density, on a 4×3×2 mesh of 12 distinct wave vectors, with Gaussians of 0.1 eV. It is used up to 5.42 eV, within which the empty bands cover every transition. The density comes from one wave vector and the mesh need not have the crystal's symmetry, so directions that should be alike can differ a little.

### At rest

The least gap on the mesh is 1.4249 eV. VASP printed these diagonal components:

```
  frequency dependent IMAGINARY DIELECTRIC FUNCTION (independent particle, no local field effects) density-density
     E(ev)      X         Y         Z
    1.000000    0.000000    0.000000    0.000000
    1.100000    0.000000    0.000000    0.000000
    1.200000    0.000000    0.000000    0.000000
    1.300000    0.000000    0.000000    0.000000
    1.400000    0.000000    0.000000    0.000000
    1.500000    0.000001    0.000006    0.000002
    1.600000    0.000024    0.000139    0.000051
    1.700000    0.000080    0.000461    0.000191
    1.800000    0.000066    0.000705    0.000172
    1.900000    0.000085    0.001913    0.000204
    2.000000    0.000196    0.003042    0.000167
    2.100000    0.000542    0.004443    0.000165
    2.200000    0.000533    0.012997    0.000284
    2.300000    0.001560    0.035299    0.001187
    2.400000    0.006678    0.051971    0.004467
    2.500000    0.018123    0.043804    0.008932
    2.600000    0.030288    0.033773    0.012827
    2.700000    0.036743    0.041180    0.017387
    2.800000    0.063065    0.142529    0.030977
    2.900000    0.120629    0.370873    0.049034
    3.000000    0.237257    0.396445    0.070404
    3.100000    0.324172    0.378914    0.096961
    3.200000    0.386734    0.397312    0.154036
    3.300000    0.447053    0.484696    0.177260
    3.400000    0.474480    0.705331    0.216072
    3.500000    0.554542    1.120913    0.279100
    3.600000    0.744478    1.886789    0.308285
    3.700000    0.977643    2.898653    0.393278
    3.800000    1.411307    4.630128    0.431875
    3.900000    1.802041    6.373524    0.427574
    4.000000    2.087990    7.757067    0.421608
    4.100000    1.899405    5.420676    0.372757
    4.200000    1.210423    1.875144    0.323652
    4.300000    0.843611    1.296163    0.371138
    4.400000    0.797780    1.437665    0.509119
    4.500000    0.920893    1.386320    0.555015
    4.600000    1.299295    1.466074    0.571078
    4.700000    1.473029    1.664819    0.642116
    4.800000    1.308987    1.699224    0.677015
    4.900000    1.161773    1.664460    0.728276
    5.000000    1.074729    1.661201    0.790531
    5.100000    1.146289    1.604372    0.906466
    5.200000    1.334591    1.458754    1.087908
    5.300000    1.424370    1.441472    1.276948
    5.400000    1.381378    1.535664    1.410538
```

### At 300 K, pattern 1, forward

The least gap on the mesh is 1.3142 eV. VASP printed these diagonal components:

```
  frequency dependent IMAGINARY DIELECTRIC FUNCTION (independent particle, no local field effects) density-density
     E(ev)      X         Y         Z
    1.000000    0.000000    0.000000    0.000000
    1.100000    0.000000    0.000000    0.000000
    1.200000    0.000000    0.000000    0.000000
    1.300000    0.000005    0.000026    0.000003
    1.400000    0.000281    0.001398    0.000135
    1.500000    0.002595    0.011130    0.001092
    1.600000    0.005474    0.018580    0.002070
    1.700000    0.005835    0.015736    0.003146
    1.800000    0.010444    0.027218    0.007147
    1.900000    0.018002    0.039713    0.011907
    2.000000    0.022417    0.034887    0.020077
    2.100000    0.027992    0.046023    0.032155
    2.200000    0.041677    0.084258    0.042262
    2.300000    0.051595    0.101627    0.055198
    2.400000    0.063736    0.105773    0.074881
    2.500000    0.071542    0.114085    0.094161
    2.600000    0.082639    0.133256    0.108308
    2.700000    0.132245    0.205840    0.123895
    2.800000    0.186632    0.232959    0.136848
    2.900000    0.257860    0.277666    0.144577
    3.000000    0.327899    0.390745    0.166228
    3.100000    0.396330    0.578758    0.193601
    3.200000    0.447824    0.733864    0.234933
    3.300000    0.566531    0.966212    0.275972
    3.400000    0.737449    1.505629    0.279349
    3.500000    0.880011    1.838256    0.283486
    3.600000    0.973340    2.013630    0.309127
    3.700000    1.158462    2.961830    0.320386
    3.800000    1.425589    4.354571    0.319780
    3.900000    1.650075    5.385583    0.360108
    4.000000    1.789676    5.613371    0.423122
    4.100000    1.489082    3.770287    0.463108
    4.200000    1.373389    2.964806    0.503980
    4.300000    1.268983    2.405682    0.529223
    4.400000    1.173080    1.791056    0.585166
    4.500000    1.232950    1.557438    0.675722
    4.600000    1.367316    1.537246    0.716738
    4.700000    1.360415    1.630402    0.781264
    4.800000    1.312155    1.605525    0.926445
    4.900000    1.324725    1.551923    1.028915
    5.000000    1.303345    1.533530    1.154165
    5.100000    1.287470    1.482254    1.255572
    5.200000    1.350725    1.476812    1.352194
    5.300000    1.388073    1.537986    1.451775
    5.400000    1.467762    1.792672    1.583199
```

### At 300 K, pattern 1, reversed

The least gap on the mesh is 1.1398 eV. VASP printed these diagonal components:

```
  frequency dependent IMAGINARY DIELECTRIC FUNCTION (independent particle, no local field effects) density-density
     E(ev)      X         Y         Z
    1.000000    0.000000    0.000000    0.000000
    1.100000    0.000000    0.000000    0.000000
    1.200000    0.000008    0.000013    0.000001
    1.300000    0.000416    0.000598    0.000031
    1.400000    0.003401    0.003908    0.000216
    1.500000    0.006164    0.004784    0.000282
    1.600000    0.006931    0.009955    0.000500
    1.700000    0.009748    0.026850    0.001347
    1.800000    0.011638    0.038629    0.002726
    1.900000    0.013049    0.048802    0.005140
    2.000000    0.013040    0.043402    0.005198
    2.100000    0.018597    0.052213    0.010870
    2.200000    0.027023    0.097738    0.018300
    2.300000    0.038536    0.130527    0.021216
    2.400000    0.050779    0.118693    0.020868
    2.500000    0.074635    0.120254    0.026423
    2.600000    0.124394    0.193104    0.055553
    2.700000    0.159836    0.299484    0.074714
    2.800000    0.207967    0.380122    0.078716
    2.900000    0.281141    0.426981    0.107379
    3.000000    0.322125    0.538552    0.170676
    3.100000    0.415335    0.725425    0.220711
    3.200000    0.510427    0.938529    0.271161
    3.300000    0.661312    1.202342    0.323165
    3.400000    0.735605    1.553412    0.334786
    3.500000    0.754176    1.620522    0.351739
    3.600000    0.857706    1.820477    0.409238
    3.700000    1.111858    2.884533    0.439026
    3.800000    1.347813    3.704844    0.442638
    3.900000    1.598569    4.435503    0.475773
    4.000000    1.954005    6.148847    0.509260
    4.100000    1.827308    5.327318    0.519237
    4.200000    1.407882    2.965161    0.554501
    4.300000    1.175157    1.782121    0.600569
    4.400000    1.155278    1.470928    0.629216
    4.500000    1.278088    1.421025    0.675967
    4.600000    1.321264    1.479818    0.693772
    4.700000    1.287617    1.621529    0.713345
    4.800000    1.138207    1.558312    0.762777
    4.900000    1.059338    1.447679    0.820009
    5.000000    1.175721    1.458657    0.864441
    5.100000    1.264071    1.486988    0.960999
    5.200000    1.319531    1.439068    1.134715
    5.300000    1.351397    1.447766    1.372132
    5.400000    1.366825    1.613280    1.555689
```

### At 300 K, pattern 2, forward

The least gap on the mesh is 1.3298 eV. VASP printed these diagonal components:

```
  frequency dependent IMAGINARY DIELECTRIC FUNCTION (independent particle, no local field effects) density-density
     E(ev)      X         Y         Z
    1.000000    0.000000    0.000000    0.000000
    1.100000    0.000000    0.000000    0.000000
    1.200000    0.000000    0.000000    0.000000
    1.300000    0.000000    0.000002    0.000000
    1.400000    0.000009    0.000198    0.000005
    1.500000    0.000175    0.003437    0.000093
    1.600000    0.000811    0.009947    0.000315
    1.700000    0.002013    0.013520    0.000523
    1.800000    0.002720    0.022105    0.000718
    1.900000    0.003846    0.026620    0.000933
    2.000000    0.005110    0.031012    0.001001
    2.100000    0.008366    0.052568    0.002014
    2.200000    0.013083    0.100754    0.007703
    2.300000    0.015749    0.122854    0.016558
    2.400000    0.022445    0.101327    0.030593
    2.500000    0.033648    0.086613    0.039170
    2.600000    0.068250    0.122029    0.051127
    2.700000    0.125215    0.153046    0.075415
    2.800000    0.148527    0.267981    0.102662
    2.900000    0.210866    0.643152    0.119714
    3.000000    0.365163    1.053563    0.148427
    3.100000    0.366751    0.866745    0.170817
    3.200000    0.424148    0.870252    0.208914
    3.300000    0.531671    1.088180    0.284253
    3.400000    0.640981    1.251357    0.319334
    3.500000    0.772846    1.534234    0.355925
    3.600000    0.946265    2.277623    0.384040
    3.700000    1.107146    2.970128    0.426122
    3.800000    1.359712    3.450837    0.458610
    3.900000    1.437600    3.562402    0.439978
    4.000000    1.674209    5.006327    0.406233
    4.100000    1.662930    5.009290    0.429981
    4.200000    1.215851    2.979539    0.461649
    4.300000    1.121522    2.022538    0.516826
    4.400000    1.150156    1.747772    0.566194
    4.500000    1.162347    1.798606    0.629460
    4.600000    1.245456    1.866792    0.685207
    4.700000    1.267080    1.687708    0.694127
    4.800000    1.217752    1.700609    0.759633
    4.900000    1.201997    1.693183    0.865870
    5.000000    1.256257    1.603735    1.035225
    5.100000    1.282285    1.759574    1.230900
    5.200000    1.333623    1.911157    1.369641
    5.300000    1.422981    1.782925    1.498616
    5.400000    1.393169    1.745961    1.585299
```

### At 300 K, pattern 2, reversed

The least gap on the mesh is 1.4068 eV. VASP printed these diagonal components:

```
  frequency dependent IMAGINARY DIELECTRIC FUNCTION (independent particle, no local field effects) density-density
     E(ev)      X         Y         Z
    1.000000    0.000000    0.000000    0.000000
    1.100000    0.000000    0.000000    0.000000
    1.200000    0.000000    0.000000    0.000000
    1.300000    0.000000    0.000000    0.000000
    1.400000    0.000001    0.000018    0.000000
    1.500000    0.000074    0.001286    0.000030
    1.600000    0.000783    0.012813    0.000315
    1.700000    0.001569    0.021280    0.000542
    1.800000    0.002983    0.027495    0.000741
    1.900000    0.005139    0.043795    0.002032
    2.000000    0.010381    0.061642    0.005461
    2.100000    0.014007    0.060331    0.012787
    2.200000    0.024921    0.065135    0.020770
    2.300000    0.035620    0.074330    0.026113
    2.400000    0.040343    0.065104    0.043962
    2.500000    0.048524    0.083393    0.062032
    2.600000    0.081575    0.186676    0.090383
    2.700000    0.133271    0.310430    0.118144
    2.800000    0.200540    0.405874    0.153092
    2.900000    0.282997    0.536400    0.181837
    3.000000    0.397490    0.626959    0.198798
    3.100000    0.556958    0.711376    0.206600
    3.200000    0.543833    0.727193    0.238050
    3.300000    0.626923    0.949113    0.314457
    3.400000    0.800666    1.238726    0.407933
    3.500000    0.871984    1.512377    0.405287
    3.600000    1.053154    2.210652    0.434680
    3.700000    1.366774    3.322281    0.429450
    3.800000    1.467882    3.420289    0.400610
    3.900000    1.856521    4.927671    0.427421
    4.000000    2.131410    6.376320    0.426584
    4.100000    1.709728    4.570894    0.449223
    4.200000    1.271143    2.676259    0.487491
    4.300000    1.156930    1.923812    0.586789
    4.400000    1.240440    1.623499    0.679281
    4.500000    1.263682    1.432661    0.678080
    4.600000    1.232302    1.335389    0.679999
    4.700000    1.109152    1.344195    0.754596
    4.800000    1.058235    1.501554    0.851104
    4.900000    1.114710    1.585531    0.944102
    5.000000    1.137765    1.508303    1.021856
    5.100000    1.184424    1.354455    1.088280
    5.200000    1.257602    1.353973    1.188124
    5.300000    1.335564    1.446658    1.307063
    5.400000    1.416367    1.647948    1.425492
```

### The onset and the weight

VASP's data file has the same curves more finely. Averaged over the three directions, over steps of 0.02 eV, and over each pair of arrangements, they are:

```
E (eV), at rest, pattern 1, pattern 2
1.28 0.0000 0.0001 0.0000
1.30 0.0000 0.0002 0.0000
1.32 0.0000 0.0003 0.0000
1.34 0.0000 0.0005 0.0000
1.36 0.0000 0.0008 0.0000
1.38 0.0000 0.0011 0.0000
1.40 0.0000 0.0016 0.0000
1.42 0.0000 0.0020 0.0001
1.44 0.0000 0.0026 0.0002
1.46 0.0000 0.0031 0.0003
1.48 0.0000 0.0037 0.0005
1.50 0.0000 0.0043 0.0009
1.52 0.0000 0.0049 0.0013
1.54 0.0000 0.0055 0.0019
1.56 0.0000 0.0061 0.0026
1.58 0.0000 0.0067 0.0034
1.60 0.0001 0.0073 0.0042
1.62 0.0001 0.0079 0.0049
1.64 0.0001 0.0085 0.0055
1.66 0.0002 0.0091 0.0060
1.68 0.0002 0.0098 0.0063
1.70 0.0003 0.0104 0.0066
1.72 0.0003 0.0112 0.0068
1.74 0.0003 0.0122 0.0072
1.76 0.0003 0.0133 0.0078
1.78 0.0003 0.0147 0.0085
1.80 0.0003 0.0163 0.0095
1.82 0.0004 0.0180 0.0104
1.84 0.0005 0.0195 0.0114
1.86 0.0006 0.0209 0.0122
1.88 0.0006 0.0220 0.0130
1.90 0.0007 0.0227 0.0137
1.92 0.0008 0.0232 0.0146
1.94 0.0009 0.0234 0.0155
1.96 0.0010 0.0233 0.0166
1.98 0.0010 0.0232 0.0178
2.00 0.0011 0.0232 0.0191
2.02 0.0012 0.0235 0.0203
2.04 0.0013 0.0243 0.0215
2.06 0.0015 0.0259 0.0225
2.08 0.0016 0.0282 0.0236
2.10 0.0017 0.0314 0.0250
2.12 0.0019 0.0351 0.0269
2.14 0.0023 0.0392 0.0293
2.16 0.0028 0.0435 0.0322
2.18 0.0035 0.0478 0.0355
2.20 0.0046 0.0519 0.0387
2.22 0.0060 0.0556 0.0417
2.24 0.0076 0.0589 0.0441
2.26 0.0093 0.0618 0.0460
2.28 0.0110 0.0643 0.0475
2.30 0.0127 0.0664 0.0485
2.32 0.0143 0.0681 0.0493
2.34 0.0160 0.0695 0.0498
2.36 0.0177 0.0705 0.0502
2.38 0.0195 0.0715 0.0505
2.40 0.0210 0.0725 0.0506
2.42 0.0222 0.0736 0.0509
2.44 0.0231 0.0752 0.0515
2.46 0.0234 0.0772 0.0528
2.48 0.0236 0.0800 0.0552
2.50 0.0236 0.0836 0.0590
2.52 0.0238 0.0881 0.0643
2.54 0.0241 0.0937 0.0713
2.56 0.0246 0.1002 0.0798
2.58 0.0251 0.1078 0.0895
2.60 0.0256 0.1162 0.1000
2.62 0.0261 0.1255 0.1109
2.64 0.0267 0.1353 0.1218
2.66 0.0276 0.1455 0.1324
2.68 0.0292 0.1558 0.1426
2.70 0.0319 0.1659 0.1526
2.72 0.0361 0.1755 0.1627
2.74 0.0425 0.1839 0.1733
2.76 0.0515 0.1913 0.1848
2.78 0.0636 0.1978 0.1980
2.80 0.0791 0.2039 0.2133
2.82 0.0976 0.2105 0.2310
2.84 0.1184 0.2182 0.2516
2.86 0.1402 0.2273 0.2749
2.88 0.1612 0.2378 0.3010
2.90 0.1800 0.2493 0.3293
2.92 0.1957 0.2616 0.3590
2.94 0.2083 0.2744 0.3890
2.96 0.2184 0.2881 0.4178
2.98 0.2270 0.3030 0.4436
3.00 0.2347 0.3195 0.4647
3.02 0.2419 0.3377 0.4795
3.04 0.2486 0.3574 0.4875
3.06 0.2547 0.3784 0.4891
3.08 0.2606 0.4000 0.4857
3.10 0.2668 0.4217 0.4799
3.12 0.2738 0.4430 0.4747
3.14 0.2822 0.4636 0.4728
3.16 0.2919 0.4835 0.4764
3.18 0.3023 0.5030 0.4864
3.20 0.3127 0.5229 0.5024
3.22 0.3228 0.5443 0.5234
3.24 0.3328 0.5685 0.5478
3.26 0.3434 0.5968 0.5746
3.28 0.3556 0.6294 0.6030
3.30 0.3698 0.6661 0.6325
3.32 0.3860 0.7056 0.6628
3.34 0.4039 0.7462 0.6932
3.36 0.4230 0.7860 0.7228
3.38 0.4433 0.8235 0.7507
3.40 0.4655 0.8574 0.7764
3.42 0.4909 0.8869 0.8001
3.44 0.5210 0.9114 0.8231
3.46 0.5573 0.9305 0.8473
3.48 0.6009 0.9445 0.8752
3.50 0.6519 0.9546 0.9093
3.52 0.7099 0.9633 0.9519
3.54 0.7733 0.9743 1.0044
3.56 0.8403 0.9921 1.0672
3.58 0.9094 1.0213 1.1391
3.60 0.9800 1.0649 1.2180
3.62 1.0531 1.1242 1.3006
3.64 1.1310 1.1983 1.3836
3.66 1.2167 1.2845 1.4638
3.68 1.3135 1.3795 1.5379
3.70 1.4242 1.4794 1.6029
3.72 1.5502 1.5808 1.6561
3.74 1.6911 1.6800 1.6959
3.76 1.8434 1.7732 1.7231
3.78 2.0010 1.8575 1.7421
3.80 2.1573 1.9320 1.7602
3.82 2.3073 1.9988 1.7869
3.84 2.4496 2.0636 1.8313
3.86 2.5875 2.1342 1.8997
3.88 2.7257 2.2181 1.9936
3.90 2.8680 2.3185 2.1095
3.92 3.0133 2.4314 2.2395
3.94 3.1550 2.5457 2.3728
3.96 3.2807 2.6453 2.4970
3.98 3.3742 2.7132 2.5993
4.00 3.4181 2.7365 2.6674
4.02 3.3964 2.7095 2.6911
4.04 3.2979 2.6346 2.6641
4.06 3.1194 2.5212 2.5857
4.08 2.8683 2.3825 2.4618
4.10 2.5625 2.2328 2.3042
4.12 2.2287 2.0848 2.1285
4.14 1.8967 1.9474 1.9507
4.16 1.5934 1.8255 1.7842
4.18 1.3381 1.7200 1.6382
4.20 1.1400 1.6290 1.5169
4.22 0.9992 1.5490 1.4202
4.24 0.9090 1.4770 1.3459
4.26 0.8591 1.4107 1.2903
4.28 0.8386 1.3495 1.2501
4.30 0.8377 1.2941 1.2220
4.32 0.8481 1.2455 1.2031
4.34 0.8641 1.2051 1.1905
4.36 0.8820 1.1732 1.1817
4.38 0.8993 1.1499 1.1746
4.40 0.9147 1.1346 1.1679
4.42 0.9271 1.1263 1.1618
4.44 0.9361 1.1240 1.1572
4.46 0.9422 1.1265 1.1552
4.48 0.9472 1.1324 1.1565
4.50 0.9545 1.1402 1.1609
4.52 0.9680 1.1490 1.1670
4.54 0.9908 1.1580 1.1730
4.56 1.0240 1.1670 1.1768
4.58 1.0659 1.1763 1.1773
4.60 1.1121 1.1861 1.1740
4.62 1.1575 1.1965 1.1676
4.64 1.1972 1.2072 1.1597
4.66 1.2280 1.2174 1.1518
4.68 1.2486 1.2261 1.1458
4.70 1.2595 1.2322 1.1431
4.72 1.2621 1.2351 1.1443
4.74 1.2585 1.2344 1.1496
4.76 1.2505 1.2306 1.1583
4.78 1.2399 1.2245 1.1693
4.80 1.2284 1.2173 1.1815
4.82 1.2173 1.2103 1.1938
4.84 1.2074 1.2048 1.2056
4.86 1.1988 1.2019 1.2164
4.88 1.1914 1.2021 1.2260
4.90 1.1849 1.2056 1.2341
4.92 1.1791 1.2119 1.2409
4.94 1.1745 1.2204 1.2463
4.96 1.1719 1.2298 1.2508
4.98 1.1722 1.2393 1.2553
5.00 1.1757 1.2483 1.2606
5.02 1.1820 1.2565 1.2676
5.04 1.1903 1.2643 1.2766
5.06 1.1995 1.2721 1.2880
5.08 1.2091 1.2804 1.3015
5.10 1.2191 1.2896 1.3168
5.12 1.2303 1.2997 1.3334
5.14 1.2434 1.3106 1.3510
5.16 1.2586 1.3219 1.3689
5.18 1.2757 1.3335 1.3862
5.20 1.2938 1.3455 1.4022
5.22 1.3120 1.3582 1.4168
5.24 1.3299 1.3720 1.4298
5.26 1.3473 1.3874 1.4418
5.28 1.3644 1.4049 1.4536
5.30 1.3809 1.4250 1.4657
5.32 1.3963 1.4478 1.4783
5.34 1.4101 1.4732 1.4916
5.36 1.4219 1.5011 1.5054
5.38 1.4322 1.5312 1.5199
5.40 1.4427 1.5634 1.5358
```

Each is summed from zero, a row standing for 0.01 eV on either side, and the table gives the photon energy by which the area reaches each value. Areas are used since the mesh leaves spikes in the curve itself.

| Area under ε₂ from zero (eV) | Reached at rest by (eV) | At 300 K, pattern 1 (eV) | At 300 K, pattern 2 (eV) | Shift (meV) |
| --- | --- | --- | --- | --- |
| 0.01 | 2.679 | 2.099 | 2.208 | −525 ± 54 |
| 0.03 | 2.908 | 2.439 | 2.577 | −400 ± 69 |
| 0.1 | 3.188 | 2.901 | 2.930 | −273 ± 15 |
| 0.3 | 3.585 | 3.341 | 3.327 | −251 ± 7 |
| 1 | 3.946 | 3.880 | 3.880 | −66 ± 1 |
| 3 | 5.364 | 5.209 | 5.230 | −144 ± 11 |

The area in each window, in eV, shows how the motion changes the absorption there.

| Window (eV) | At rest | At 300 K |
| --- | --- | --- |
| 1.0 to 1.5 | 0.0000 | 0.0002 ± 0.0002 |
| 1.5 to 2.0 | 0.0002 | 0.0057 ± 0.0014 |
| 2.0 to 2.5 | 0.0052 | 0.0237 ± 0.0037 |
| 2.5 to 3.0 | 0.0443 | 0.0991 ± 0.0060 |
| 3.0 to 3.5 | 0.1839 | 0.3090 ± 0.0019 |
| 3.5 to 4.0 | 0.9478 | 0.8558 ± 0.0085 |
| 4.0 to 4.5 | 0.7646 | 0.8184 ± 0.0041 |
| 4.5 to 5.0 | 0.5851 | 0.5990 ± 0.0046 |

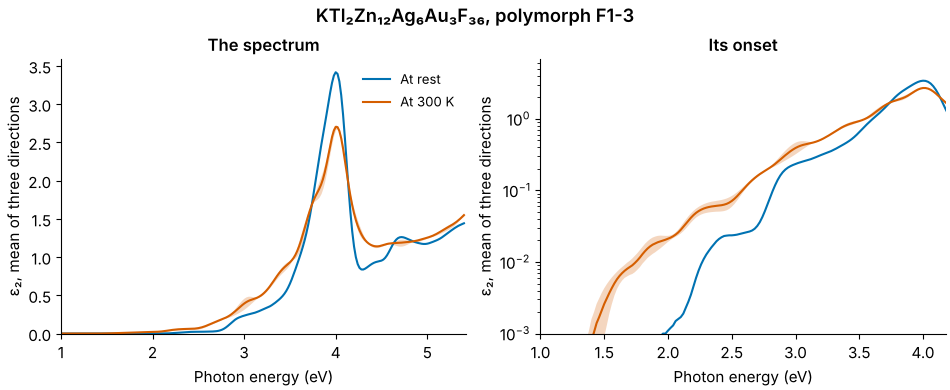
The imaginary part of the permittivity in a supercell of 120 atoms, at rest and displaced as at 300 K, on a linear and a logarithmic scale. The shading spans the two pairs of arrangements. Both curves have the same Gaussian smearing of 0.1 eV.

### Limits

The mesh's least gap at rest is 1.42 eV, against 1.29 eV at the wave vectors where the gap's shift is followed. A mesh this coarse can leave false peaks in either curve, and no finer one was tried.

The smallest areas can follow the smearing's tail and each arrangement's outermost levels, whose least gaps on the mesh are 1.31, 1.14, 1.33 and 1.41 eV. Those depend on the supercell's size, so these shifts aren't the gap's.

Electrons and holes don't interact, the gap is that of r²SCAN+rVV10, and spin–orbit coupling, thermal expansion and polar waves longer than the supercell are left out.

The bars are half the difference between two pairs of arrangements, and at least one in the last digit. They cover sampling alone, and two pairs can agree by chance.

The displacements are those of PET-MAD's harmonic phonons, and DFT's restoring work on them is 1.33 times the harmonic one.

### Wall time and hardware

VASP, r²SCAN+rVV10, self-consistent density and optical spectrum of a supercell of 120 atoms: a median of 97 min of wall time each (84 to 146 over 5 runs, to the nearest minute), on 60 virtual x86-64 CPUs of shared hosts, with one rank on each or on every other one
